# Local structure and the atoms' vibrations: Zn3Ag2As2O9, polymorph S1

The nominal charges in Zn3Ag2As2O9 are Zn +2, Ag +1, As +5 and O -2.

The phonons here are calculated in the learned interatomic potential that was used for the structure search.

Total scattering and X-ray absorption fine structure see distances between atoms, blurred by vibration. Neighbours tend to move together, so the blur is less than their separate motions would give. For two atoms joined by the unit vector d, the mean square relative displacement is σ² = d·U₁·d + d·U₂·d − 2⟨(d·u₁)(d·u₂)⟩, where U is an atom's own mean square displacement and the last term is summed over all the phonons with their phases.

Polymorph S1's values are those of ordering S1 (P1, 16 atoms) alone. It stands for 100% of the weight at 300 K, which is its own and that of any other orderings that weren't calculated and are assigned to it. It is periodic, so disorder among the sites isn't included.

## Polymorph S1

The phonons are the learned potential's, from a supercell of 3040 atoms and a mesh of 10×10×10 wave vectors. Distances are those of its static structure, with no thermal expansion.

### Near contacts

Each row is a set of contacts that symmetry makes equal, in the first shell of its two elements. Two elements are listed if their shortest distance is within 1.25 times the larger of their nearest-neighbour distances. A shell ends at the widest gap in their distances that begins within 1.35 times the shortest. σ² is in Å². The last column is the share of the two atoms' separate motion at 300 K that their moving together removes.

| Pair | Length (Å) | In the primitive cell | σ² at 20 K | σ² at 100 K | σ² at 200 K | σ² at 300 K | σ² at 450 K | σ² at 600 K | Correlation |
| --- | --- | --- | --- | --- | --- | --- | --- | --- | --- |
| Zn–O | 1.902 | 1 | 0.0025 | 0.0025 | 0.0027 | 0.0031 | 0.0039 | 0.0048 | 82% |
| Zn–O | 1.903 | 1 | 0.0024 | 0.0024 | 0.0027 | 0.0031 | 0.0039 | 0.0049 | 76% |
| Zn–O | 1.906 | 1 | 0.0024 | 0.0024 | 0.0027 | 0.0031 | 0.0040 | 0.0049 | 77% |
| Zn–O | 1.962 | 1 | 0.0027 | 0.0028 | 0.0032 | 0.0039 | 0.0051 | 0.0064 | 71% |
| Zn–O | 1.994 | 1 | 0.0030 | 0.0032 | 0.0037 | 0.0045 | 0.0060 | 0.0076 | 70% |
| Zn–O | 2.011 | 1 | 0.0032 | 0.0033 | 0.0040 | 0.0050 | 0.0068 | 0.0086 | 75% |
| Zn–O | 2.015 | 1 | 0.0032 | 0.0035 | 0.0044 | 0.0056 | 0.0077 | 0.0098 | 77% |
| Zn–O | 2.041 | 1 | 0.0035 | 0.0037 | 0.0046 | 0.0059 | 0.0080 | 0.0103 | 69% |
| Zn–O | 2.047 | 1 | 0.0033 | 0.0036 | 0.0045 | 0.0057 | 0.0077 | 0.0099 | 64% |
| Zn–O | 2.065 | 1 | 0.0034 | 0.0038 | 0.0048 | 0.0062 | 0.0086 | 0.0111 | 61% |
| Zn–O | 2.082 | 1 | 0.0036 | 0.0040 | 0.0055 | 0.0073 | 0.0102 | 0.0132 | 61% |
| Zn–O | 2.090 | 1 | 0.0034 | 0.0041 | 0.0059 | 0.0079 | 0.0112 | 0.0146 | 60% |
| Zn–O | 2.164 | 1 | 0.0041 | 0.0051 | 0.0075 | 0.0102 | 0.0145 | 0.0190 | 45% |
| Zn–O | 2.196 | 1 | 0.0045 | 0.0056 | 0.0081 | 0.0110 | 0.0157 | 0.0206 | 46% |
| As–O | 1.659 | 1 | 0.0014 | 0.0014 | 0.0015 | 0.0015 | 0.0017 | 0.0019 | 89% |
| As–O | 1.678 | 1 | 0.0015 | 0.0015 | 0.0016 | 0.0016 | 0.0018 | 0.0021 | 87% |
| As–O | 1.679 | 1 | 0.0015 | 0.0015 | 0.0016 | 0.0016 | 0.0018 | 0.0021 | 89% |
| As–O | 1.690 | 1 | 0.0016 | 0.0016 | 0.0016 | 0.0017 | 0.0019 | 0.0022 | 89% |
| As–O | 1.691 | 1 | 0.0016 | 0.0016 | 0.0016 | 0.0017 | 0.0019 | 0.0022 | 86% |
| As–O | 1.693 | 1 | 0.0016 | 0.0016 | 0.0016 | 0.0017 | 0.0019 | 0.0022 | 88% |
| As–O | 1.703 | 1 | 0.0016 | 0.0016 | 0.0016 | 0.0017 | 0.0020 | 0.0023 | 85% |
| As–O | 1.706 | 1 | 0.0016 | 0.0016 | 0.0017 | 0.0017 | 0.0020 | 0.0023 | 86% |
| Ag–O | 2.313 | 1 | 0.0041 | 0.0047 | 0.0064 | 0.0085 | 0.0120 | 0.0156 | 68% |
| Ag–O | 2.358 | 1 | 0.0041 | 0.0057 | 0.0086 | 0.0120 | 0.0172 | 0.0226 | 61% |
| Ag–O | 2.364 | 1 | 0.0050 | 0.0061 | 0.0089 | 0.0122 | 0.0176 | 0.0231 | 62% |
| Ag–O | 2.399 | 1 | 0.0044 | 0.0055 | 0.0080 | 0.0110 | 0.0157 | 0.0206 | 54% |
| Ag–O | 2.428 | 1 | 0.0048 | 0.0072 | 0.0117 | 0.0166 | 0.0241 | 0.0318 | 43% |
| Ag–O | 2.432 | 1 | 0.0048 | 0.0061 | 0.0090 | 0.0125 | 0.0180 | 0.0236 | 50% |
| Ag–O | 2.444 | 1 | 0.0050 | 0.0081 | 0.0133 | 0.0190 | 0.0277 | 0.0366 | 46% |
| Ag–O | 2.506 | 1 | 0.0059 | 0.0078 | 0.0121 | 0.0171 | 0.0249 | 0.0328 | 51% |
| Ag–O | 2.756 | 1 | 0.0078 | 0.0126 | 0.0217 | 0.0314 | 0.0463 | 0.0613 | 5% |

Where a shell is narrow, a measurement sees its thermal σ² and the static variance of its lengths added together. By kind, and split at any gap of over 0.2 Å, these are:

| Pair | Contacts in the primitive cell | Mean length (Å) | Static variance (Å²) | Thermal σ² at 20 K (Å²) | At 300 K | Range of lengths (Å) | Range of σ² at 300 K |
| --- | --- | --- | --- | --- | --- | --- | --- |
| Zn–O | 14 | 2.027 | 0.0077 | 0.0032 | 0.0059 | 1.902 to 2.196 | 0.0031 to 0.0110 |
| As–O | 8 | 1.687 | 0.0002 | 0.0016 | 0.0017 | 1.659 to 1.706 | 0.0015 to 0.0017 |
| Ag–O from 2.31 Å | 8 | 2.406 | 0.0032 | 0.0048 | 0.0136 | 2.313 to 2.506 | 0.0085 to 0.0190 |
| Ag–O from 2.76 Å | 1 | 2.756 | 0.0000 | 0.0078 | 0.0314 | 2.756 to 2.756 | 0.0314 to 0.0314 |

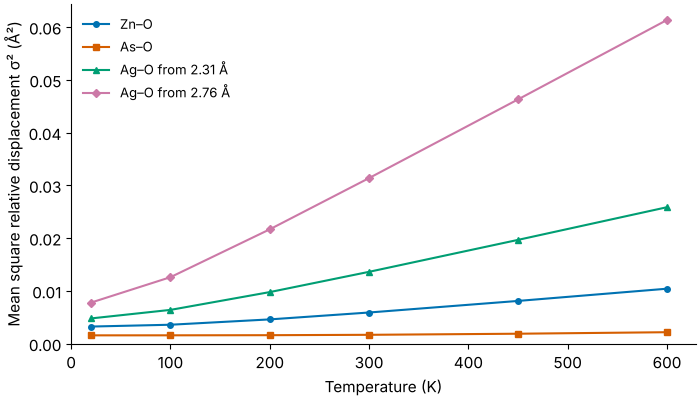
The mean σ² of each kind of near contact in S1. A stiff bond has a small value that rises slowly.

### Pair distribution

Every pair within 13.5 Å adds a Gaussian of variance σ² at its distance. With ρᵢⱼ(r) the pairs of two elements per Å and per atom, each counted from both of its atoms, ρ the atoms per Å³ and w an element's weight, G(r) = Σ wᵢ·wⱼ·ρᵢⱼ(r)/(⟨w⟩²·r) − 4πr·ρ. Here ρ = 1/12.606. For X-rays w is taken as the atomic number, and for neutrons it is the natural element's scattering length in pymatgen's table. At 300 K, in 1/Å²:

| r (Å) | X-rays | neutrons |
| --- | --- | --- |
| 1.20 | −1.20 | −1.20 |
| 1.30 | −1.30 | −1.30 |
| 1.40 | −1.40 | −1.40 |
| 1.50 | −1.49 | −1.49 |
| 1.60 | −1.11 | −0.77 |
| 1.70 | 1.69 | 4.01 |
| 1.80 | −1.50 | −1.31 |
| 1.90 | −0.56 | 0.25 |
| 2.00 | −0.26 | 0.78 |
| 2.10 | −0.80 | −0.05 |
| 2.20 | −1.34 | −1.03 |
| 2.30 | −1.18 | −1.02 |
| 2.40 | −1.15 | −1.05 |
| 2.50 | −1.61 | −1.51 |
| 2.60 | −1.98 | −1.36 |
| 2.70 | −1.79 | 0.23 |
| 2.80 | −1.44 | 0.60 |
| 2.90 | −0.92 | 0.06 |
| 3.00 | 0.25 | 0.63 |
| 3.10 | 2.91 | 1.64 |
| 3.20 | 4.73 | 1.92 |
| 3.30 | 4.11 | 1.36 |
| 3.40 | 2.94 | 0.81 |
| 3.50 | 1.61 | −0.01 |
| 3.60 | 0.86 | −0.42 |
| 3.70 | 0.36 | −0.36 |
| 3.80 | 0.22 | −0.01 |
| 3.90 | 0.06 | 0.21 |
| 4.00 | −0.30 | −0.02 |
| 4.10 | −0.51 | −0.36 |
| 4.20 | −0.99 | −0.62 |
| 4.30 | −1.27 | −0.57 |
| 4.40 | −1.27 | −0.44 |
| 4.50 | −1.24 | −0.44 |
| 4.60 | −1.03 | −0.36 |
| 4.70 | −0.62 | −0.01 |
| 4.80 | −0.34 | 0.33 |
| 4.90 | −0.46 | 0.30 |
| 5.00 | −0.97 | −0.13 |
| 5.10 | −1.42 | −0.66 |
| 5.20 | −1.45 | −0.78 |
| 5.30 | −1.16 | −0.49 |
| 5.40 | −0.45 | −0.01 |
| 5.50 | 0.37 | 0.46 |
| 5.60 | 1.35 | 0.92 |
| 5.70 | 2.33 | 1.19 |
| 5.80 | 2.58 | 0.85 |
| 5.90 | 1.84 | 0.11 |
| 6.00 | 0.82 | −0.45 |
| 6.10 | 0.17 | −0.65 |
| 6.20 | −0.02 | −0.43 |
| 6.30 | −0.21 | −0.04 |
| 6.40 | −0.39 | 0.13 |
| 6.50 | −0.41 | −0.04 |
| 6.60 | −0.02 | −0.03 |
| 6.70 | 0.43 | 0.17 |
| 6.80 | 0.06 | −0.10 |
| 6.90 | −0.61 | −0.45 |
| 7.00 | −0.84 | −0.27 |
| 7.10 | −0.62 | 0.15 |
| 7.20 | −0.38 | 0.35 |
| 7.30 | −0.30 | 0.34 |
| 7.40 | −0.10 | 0.44 |
| 7.50 | 0.39 | 0.76 |
| 7.60 | 0.90 | 1.04 |
| 7.70 | 0.70 | 0.62 |
| 7.80 | −0.06 | −0.34 |
| 7.90 | −0.27 | −0.72 |
| 8.00 | −0.30 | −0.56 |

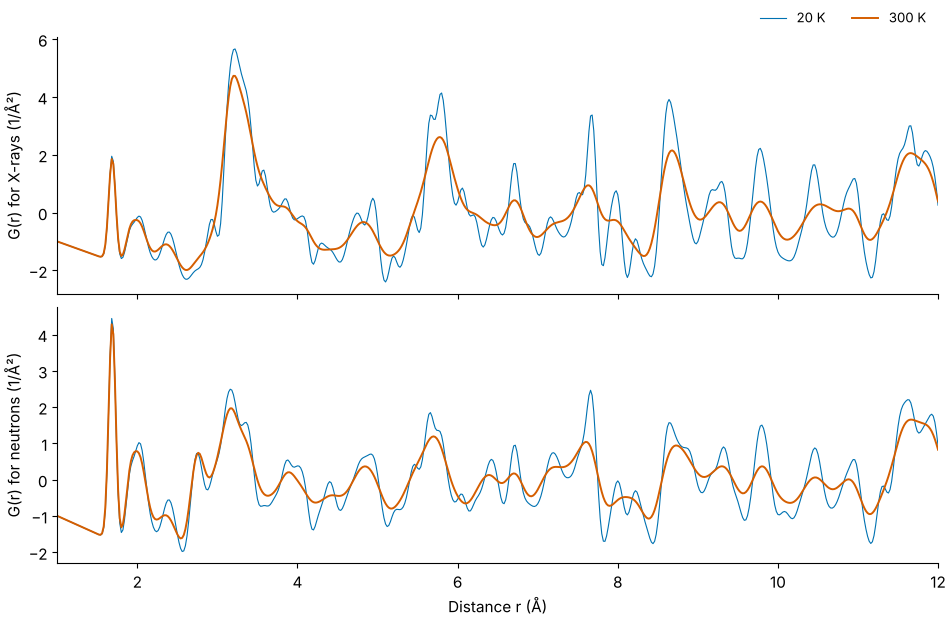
The reduced pair distribution function of S1 at 20 and 300 K, weighted for X-rays and for neutrons. The peaks' widths come from harmonic vibration alone, with no instrument's blur.

### Kinetic energies and isotopes

An atom's kinetic energy K is half of its share of every mode's energy, and its mean force constant is its mass times its mean square angular frequency. K exceeds the classical 3kT/2 by an amount that, when hot, goes as the force constant over the mass, so among one element's sites the stiffest draws the heavy isotopes most. Modes too soft to count elsewhere are given their classical energy here. For a nominal isotope one unit heavier than the element's mean mass m, whether or not it has one, ln β = (K/kT − 3/2)/(m + 1), to first order in the mass. For the first site below at 300 K that is (55.022/25.852 − 1.5)/(16.00 + 1) = 36.96×10⁻³. Between two phases at equilibrium the difference of their 1000 ln β is the vibrational part of the fractionation, per thousand. In the heaviest elements the nucleus's size matters more.

| Element | Atoms | Nearest neighbour (Å) | K at 20 K (meV) | K at 300 K | K at 600 K | Force constant (N/m) | 1000 ln β at 300 K | At 600 K |
| --- | --- | --- | --- | --- | --- | --- | --- | --- |
| O | 1 | 1.902 | 42.291 | 55.022 | 86.426 | 233 | 36.96 | 10.09 |
| O | 1 | 1.659 | 40.830 | 56.435 | 87.771 | 276 | 40.18 | 11.62 |
| O | 1 | 1.678 | 42.186 | 56.183 | 87.419 | 264 | 39.61 | 11.22 |
| O | 1 | 1.703 | 45.338 | 57.461 | 88.017 | 278 | 42.51 | 11.90 |
| O | 1 | 1.679 | 43.105 | 56.566 | 87.604 | 268 | 40.48 | 11.43 |
| O | 1 | 1.691 | 45.194 | 57.207 | 87.871 | 274 | 41.94 | 11.74 |
| O | 1 | 1.690 | 42.171 | 56.215 | 87.397 | 262 | 39.68 | 11.20 |
| O | 1 | 1.693 | 43.178 | 56.431 | 87.443 | 263 | 40.17 | 11.25 |
| O | 1 | 1.706 | 45.549 | 57.694 | 88.131 | 281 | 43.04 | 12.03 |
| Zn | 1 | 1.902 | 17.204 | 42.188 | 79.330 | 187 | 1.99 | 0.52 |
| Zn | 1 | 1.903 | 17.046 | 42.011 | 79.234 | 176 | 1.88 | 0.49 |
| Zn | 1 | 1.906 | 16.678 | 41.743 | 79.088 | 161 | 1.73 | 0.45 |
| As | 1 | 1.678 | 31.139 | 50.276 | 84.023 | 807 | 5.86 | 1.65 |
| As | 1 | 1.659 | 31.247 | 50.288 | 84.038 | 809 | 5.86 | 1.65 |
| Ag | 1 | 2.313 | 7.654 | 39.430 | 77.886 | 57 | 0.23 | 0.06 |
| Ag | 1 | 2.364 | 8.127 | 39.522 | 77.932 | 65 | 0.26 | 0.07 |

## Limits

As a test, six supercells were drawn from the harmonic phonons' own distribution of displacements, with zero-point motion. This is the rms force that the harmonic constants miss in them, as a share of the whole, at the first of 100, 300 and 600 K where it passes 40%. The test's supercell is smaller than the phonons', and has harmonic constants of its own. A large share need not shift an element's mean frequency much.

| T (K) | All atoms of S1 | O | Zn | As | Ag |
| --- | --- | --- | --- | --- | --- |
| 300 | 24% | 24% | 34% | 20% | 44% |

The motion is harmonic, so the peaks are symmetric. These values have no error bar of their own. For Ag in S1 44% of the rms force isn't harmonic at 300 K, so that element's motion is rough from there. No separate long-range electric term is added to the phonons, so the splitting of longitudinal from transverse optical modes is missing at Γ and rough near it.
